# Thermoelectric transport: K8MnZn2Co2Cu2PtF24, polymorph F1

The bands are VASP's, in r²SCAN, with a Hubbard U where the polymorph has one.

The nominal charges in K8MnZn2Co2Cu2PtF24 are K +1, Mn +2, Zn +2, Co +2, Cu +2, Pt +2 and F -1.

## Thermoelectric transport in K8MnZn2Co2Cu2PtF24 (F1)

The values are those of state F2-14, which stands for the polymorph. The bands, and any rates of scattering, are those of the calculation of the carriers.

### From the bands alone

The Seebeck coefficient S is the mean entropy that a carrier takes with it, over its charge. It depends on how the time between collisions changes with energy, and not on its size, so with few carriers, all of one kind, the bands nearly settle it. Rigid bands are filled to each doping. Two simple models show how much it hangs on the scattering: one time for all carriers, and a rate in proportion to the density of states, as sound waves give. σ/τ is the conductivity for each second of that one time. A mean S is tr(σS)/tr σ, in which each direction counts by its conductivity, so off-diagonal terms can put it outside the three entries shown. The second model's rate can turn the sign of S, which is that model's doing and no prediction. Where heat excites about as many carriers as the doping gives, electrons and holes cancel in S, which then hangs on the gap and on the ratio of their times.

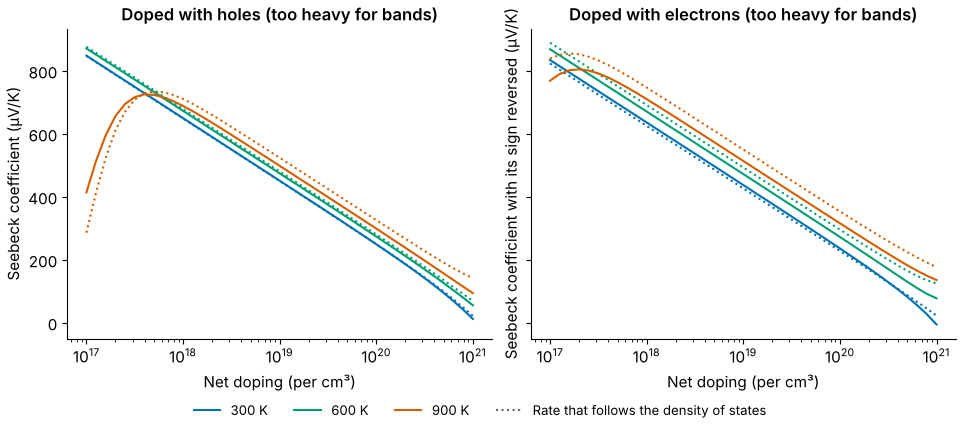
The Seebeck coefficient of K8MnZn2Co2Cu2PtF24 (F1) from its bands alone, for grains side by side. Solid lines give every carrier the same time between collisions, and dotted ones a rate of scattering in proportion to the density of states. Where the carriers are too heavy for bands, the values are only formal.

With holes, which are too heavy for band transport, so that these are formal values, BoltzTraP2's sums give the following, with S in μV/K:

| T (K) | Net doping per cm³ | Fermi level into the band (eV) | S xx | S yy | S zz | Mean S | Mean S in the second model | σ/τ (S/(m s)) |
| --- | --- | --- | --- | --- | --- | --- | --- | --- |
| 300 | 10¹⁷ | −0.227 | +894 | +845 | +863 | +848 | +847 | 8.38×10¹³ |
| 300 | 3×10¹⁷ | −0.198 | +800 | +750 | +768 | +754 | +753 | 2.51×10¹⁴ |
| 300 | 10¹⁸ | −0.167 | +696 | +646 | +665 | +650 | +649 | 8.38×10¹⁴ |
| 300 | 3×10¹⁸ | −0.139 | +601 | +551 | +570 | +555 | +554 | 2.51×10¹⁵ |
| 300 | 10¹⁹ | −0.107 | +498 | +447 | +466 | +451 | +450 | 8.34×10¹⁵ |
| 300 | 3×10¹⁹ | −0.079 | +404 | +352 | +371 | +356 | +355 | 2.48×10¹⁶ |
| 300 | 10²⁰ | −0.046 | +303 | +245 | +265 | +249 | +249 | 7.96×10¹⁶ |
| 300 | 3×10²⁰ | −0.013 | +219 | +141 | +164 | +147 | +149 | 2.14×10¹⁷ |
| 300 | 10²¹ | +0.036 | +166 | −7 | +27 | +12 | +22 | 4.20×10¹⁷ |
| 600 | 10¹⁷ | −0.484 | +962 | +857 | +873 | +871 | +877 | 4.33×10¹³ |
| 600 | 3×10¹⁷ | −0.427 | +868 | +763 | +778 | +777 | +783 | 1.30×10¹⁴ |
| 600 | 10¹⁸ | −0.365 | +764 | +659 | +674 | +673 | +679 | 4.33×10¹⁴ |
| 600 | 3×10¹⁸ | −0.308 | +670 | +564 | +580 | +578 | +584 | 1.30×10¹⁵ |
| 600 | 10¹⁹ | −0.245 | +566 | +460 | +476 | +475 | +481 | 4.31×10¹⁵ |
| 600 | 3×10¹⁹ | −0.188 | +471 | +365 | +380 | +379 | +386 | 1.28×10¹⁶ |
| 600 | 10²⁰ | −0.124 | +368 | +259 | +275 | +274 | +281 | 4.13×10¹⁶ |
| 600 | 3×10²⁰ | −0.062 | +272 | +157 | +173 | +175 | +182 | 1.13×10¹⁷ |
| 600 | 10²¹ | +0.021 | +159 | +24 | +43 | +56 | +69 | 2.57×10¹⁷ |
| 900 | 10¹⁷ | −0.736 | +171 | +563 | −362 | +414 | +286 | 4.48×10¹³ |
| 900 | 3×10¹⁷ | −0.661 | +695 | +732 | +378 | +713 | +702 | 9.28×10¹³ |
| 900 | 10¹⁸ | −0.570 | +752 | +675 | +639 | +689 | +711 | 2.91×10¹⁴ |
| 900 | 3×10¹⁸ | −0.484 | +673 | +584 | +587 | +602 | +627 | 8.68×10¹⁴ |
| 900 | 10¹⁹ | −0.391 | +571 | +481 | +488 | +499 | +524 | 2.88×10¹⁵ |
| 900 | 3×10¹⁹ | −0.305 | +476 | +386 | +393 | +404 | +430 | 8.58×10¹⁵ |
| 900 | 10²⁰ | −0.210 | +372 | +281 | +288 | +299 | +326 | 2.78×10¹⁶ |
| 900 | 3×10²⁰ | −0.118 | +274 | +182 | +188 | +202 | +233 | 7.72×10¹⁶ |
| 900 | 10²¹ | 0.000 | +158 | +68 | +68 | +94 | +142 | 1.92×10¹⁷ |

With four different tenths of the k-points left out of the fit, the mean S at 300 K and 10¹⁹ holes per cm³ is +451.3, +451.2, +451.3 and +451.2.

With electrons, which are too heavy for band transport, so that these are formal values, BoltzTraP2's sums give the following, with S in μV/K:

| T (K) | Net doping per cm³ | Fermi level into the band (eV) | S xx | S yy | S zz | Mean S | Mean S in the second model | σ/τ (S/(m s)) |
| --- | --- | --- | --- | --- | --- | --- | --- | --- |
| 300 | 10¹⁷ | −0.219 | −835 | −838 | −828 | −835 | −824 | 1.47×10¹⁴ |
| 300 | 3×10¹⁷ | −0.191 | −740 | −743 | −734 | −740 | −729 | 4.41×10¹⁴ |
| 300 | 10¹⁸ | −0.160 | −637 | −639 | −630 | −636 | −625 | 1.47×10¹⁵ |
| 300 | 3×10¹⁸ | −0.131 | −542 | −545 | −535 | −542 | −531 | 4.41×10¹⁵ |
| 300 | 10¹⁹ | −0.100 | −438 | −441 | −431 | −438 | −427 | 1.46×10¹⁶ |
| 300 | 3×10¹⁹ | −0.071 | −343 | −345 | −336 | −342 | −332 | 4.33×10¹⁶ |
| 300 | 10²⁰ | −0.038 | −237 | −239 | −230 | −236 | −228 | 1.38×10¹⁷ |
| 300 | 3×10²⁰ | −0.005 | −135 | −137 | −128 | −134 | −133 | 3.58×10¹⁷ |
| 300 | 10²¹ | +0.046 | 0 | +4 | +15 | +5 | −23 | 6.40×10¹⁷ |
| 600 | 10¹⁷ | −0.471 | −870 | −877 | −859 | −869 | −889 | 8.00×10¹³ |
| 600 | 3×10¹⁷ | −0.414 | −775 | −783 | −764 | −775 | −795 | 2.40×10¹⁴ |
| 600 | 10¹⁸ | −0.352 | −672 | −679 | −660 | −671 | −692 | 8.01×10¹⁴ |
| 600 | 3×10¹⁸ | −0.295 | −577 | −585 | −565 | −576 | −597 | 2.40×10¹⁵ |
| 600 | 10¹⁹ | −0.233 | −473 | −481 | −462 | −472 | −493 | 7.97×10¹⁵ |
| 600 | 3×10¹⁹ | −0.175 | −378 | −386 | −366 | −377 | −399 | 2.37×10¹⁶ |
| 600 | 10²⁰ | −0.111 | −273 | −282 | −261 | −273 | −296 | 7.62×10¹⁶ |
| 600 | 3×10²⁰ | −0.047 | −176 | −186 | −162 | −175 | −204 | 2.06×10¹⁷ |
| 600 | 10²¹ | +0.045 | −74 | −99 | −52 | −78 | −125 | 4.65×10¹⁷ |
| 900 | 10¹⁷ | −0.717 | −817 | −708 | −847 | −769 | −839 | 7.71×10¹³ |
| 900 | 3×10¹⁷ | −0.642 | −793 | −804 | −785 | −794 | −836 | 1.90×10¹⁴ |
| 900 | 10¹⁸ | −0.550 | −701 | −733 | −686 | −710 | −747 | 6.15×10¹⁴ |
| 900 | 3×10¹⁸ | −0.465 | −607 | −641 | −592 | −617 | −654 | 1.84×10¹⁵ |
| 900 | 10¹⁹ | −0.372 | −503 | −538 | −488 | −514 | −550 | 6.11×10¹⁵ |
| 900 | 3×10¹⁹ | −0.286 | −409 | −443 | −394 | −419 | −456 | 1.82×10¹⁶ |
| 900 | 10²⁰ | −0.189 | −305 | −341 | −289 | −316 | −354 | 5.94×10¹⁶ |
| 900 | 3×10²⁰ | −0.096 | −210 | −251 | −193 | −223 | −263 | 1.67×10¹⁷ |
| 900 | 10²¹ | +0.032 | −110 | −172 | −90 | −136 | −177 | 4.62×10¹⁷ |

With four different tenths of the k-points left out of the fit, the mean S at 300 K and 10¹⁹ electrons per cm³ is −437.5, −437.4, −437.2 and −437.4.

### Limits

The error bar on a Seebeck coefficient from the bands alone is its largest change when a tenth of the k-points is left out of the fit. That covers the sampling alone, and not the functional or the model. U − J is 2.1 eV on Mn d, as fixed by matching HSE06's moment in this compound; 2.8 eV on Co d, as fixed by matching HSE06's moment in this compound; 3.3 eV on Cu d, as fixed by matching HSE06's moment in this compound. The moments were started parallel, which needn't be the lowest order, and the cell ended with 13.0 μB. The relaxed orderings of this polymorph have up to 14 in as many atoms, but this ordering had no larger a moment when it was relaxed than it has here. That state is kept at every temperature. That parts the two spins' edges by 108 meV for holes and 453 meV for electrons. Once heat disorders the moments both spins would count alike, which can double a band's effective density of states and add up to (k/e) ln 2 to the size of its Seebeck coefficient. Any open shell's filling is the one in which the run settled, and wasn't compared with others. No power factor is given. Moments that heat has disordered would scatter the carriers and change their bands, which this calculation leaves out. The holes are so heavy that they may hop, and the Seebeck coefficient of a band then doesn't apply. The electrons are so heavy that they may hop, and the Seebeck coefficient of a band then doesn't apply. The bands are taken as rigid, and as they are at 0 K. Whether the crystal can be doped so far, or survives these temperatures, isn't decided here.
